# The melt: density, structure, diffusion, conductivity and viscosity: KH2Pb2AuO4, polymorph F3

The nominal charges in KH2Pb2AuO4 are K +1, H +1, Pb +2, Au +1 and O -2.

Classical molecular dynamics of the melt in a learned interatomic potential, with diffusion from mean squared displacements and viscosity from the Green–Kubo relation. A melt has no memory of a polymorph, so this holds for the composition. The box holds 240 atoms for 41 ps, so the melt cannot part into two liquids or lose a gas as a real one might, and diffusion in so small a box is somewhat too slow. The nuclei are classical, and the potential has no explicit electrons.

A box of 240 atoms was melted at 1549 K and drawn out into a cube. Copies were run at 1.05, 1.2 and 1.35 times 1170 K, from which a slab of polymorph F3 showed signs of melting beside its melt in the runs on the crystal. The melting point may lie well below that. Each settled for 6 ps and was measured for 10 ps at zero pressure, and then ran for 25 ps at its mean volume with a weak thermostat. The time step was 0.8 fs.

A run is left out if it swelled to over 2.5 times the volume of the crystal at rest, as when something boils off, or if its volume drifted steadily by over 6% from the first three tenths of the measured stretch to the last three. So is any run hotter than one that swelled.

| T (K) | Volume over the crystal's | Drift (%) | Kept |
| --- | --- | --- | --- |
| 1230 | 1.31 ± 0.03 | -4.9 | yes |
| 1400 | 1.34 ± 0.02 | 3.2 | yes |
| 1580 | 1.45 ± 0.03 | 0.3 | yes |

At 1230 and 1400 K the volume still changed by over 3%, so the values there are rough.

## Density and heat capacity

The enthalpy is measured from the crystal at rest, whose volume is 16.09 Å³ per atom. Errors are from five blocks, and are doubled, since a melt's blocks are correlated. The density is 1.66054 × 71.648/V, where 71.648 is the mean atomic mass.

| T set (K) | T found (K) | Enthalpy (meV/atom) | V (Å³/atom) | Density (g/cm³) |
| --- | --- | --- | --- | --- |
| 1230 | 1206 | 433.2 ± 10.2 | 21.12 ± 0.47 | 5.634 ± 0.127 |
| 1400 | 1382 | 494.3 ± 9.6 | 21.60 ± 0.36 | 5.508 ± 0.091 |
| 1580 | 1572 | 566.4 ± 14.2 | 23.29 ± 0.48 | 5.107 ± 0.105 |

A melt that is still settling, or boiling, shows a drift. These are successive tenths of each measured stretch, as the enthalpy and V.

| Tenth | 1230 K | 1400 K | 1580 K |
| --- | --- | --- | --- |
| 1 | 439.8, 21.78 | 500.7, 21.15 | 578.9, 24.37 |
| 2 | 434.2, 21.59 | 480.4, 21.69 | 588.0, 23.09 |
| 3 | 437.6, 21.12 | 482.5, 21.33 | 576.0, 22.87 |
| 4 | 436.9, 21.60 | 489.4, 21.59 | 565.8, 22.45 |
| 5 | 456.5, 21.83 | 492.2, 21.47 | 575.5, 22.80 |
| 6 | 439.2, 21.04 | 492.4, 21.40 | 563.6, 23.33 |
| 7 | 424.2, 20.88 | 474.2, 21.16 | 550.6, 23.47 |
| 8 | 413.8, 20.21 | 505.3, 21.59 | 530.1, 22.65 |
| 9 | 424.1, 20.78 | 501.9, 22.30 | 557.5, 23.43 |
| 10 | 425.3, 20.32 | 524.1, 22.33 | 577.6, 24.48 |

A straight line's slope is Σ (T − T̄) y / Σ (T − T̄)², with the temperatures found, and its error is from the points' errors or their scatter, whichever is larger. With y = ln V the expansion is 18.09/67011 = 270 ± 83 × 10⁻⁶/K, and with y the enthalpy the heat capacity is 24402/67011 = 0.3642 meV/K per atom, or 4.23 ± 0.56 k.

## Structure

g(r) is the density of one element's atoms at a distance r from another's, over their mean density. It was gathered in steps of 0.05 Å, and is printed in steps of 0.1 Å from the first that isn't empty.

At 1230 K:

| r (Å) | H–H | H–O | H–K | H–Au | H–Pb | O–O | O–K | O–Au | O–Pb | K–K | K–Au | K–Pb | Au–Au | Au–Pb | Pb–Pb |
| --- | --- | --- | --- | --- | --- | --- | --- | --- | --- | --- | --- | --- | --- | --- | --- |
| 0.85 | 0 | 3.03 | 0 | 0 | 0 | 0 | 0 | 0 | 0 | 0 | 0 | 0 | 0 | 0 | 0 |
| 0.95 | 0 | 27.73 | 0 | 0 | 0 | 0 | 0 | 0 | 0 | 0 | 0 | 0 | 0 | 0 | 0 |
| 1.05 | 0 | 12.50 | 0 | 0 | 0 | 0 | 0 | 0 | 0 | 0 | 0 | 0 | 0 | 0 | 0 |
| 1.15 | 0 | 0.78 | 0 | 0 | 0 | 0 | 0 | 0 | 0 | 0 | 0 | 0 | 0 | 0 | 0 |
| 1.25 | 0.07 | 0.03 | 0 | 0 | 0 | 0 | 0 | 0 | 0 | 0 | 0 | 0 | 0 | 0 | 0 |
| 1.35 | 0.18 | 0.07 | 0 | 0 | 0 | 0 | 0 | 0 | 0 | 0 | 0 | 0 | 0 | 0 | 0 |
| 1.45 | 0.56 | 0.06 | 0 | 0 | 0 | 0 | 0 | 0 | 0 | 0 | 0 | 0 | 0 | 0 | 0 |
| 1.55 | 1.31 | 0.19 | 0 | 0 | 0 | 0 | 0 | 0 | 0 | 0 | 0 | 0 | 0 | 0 | 0 |
| 1.65 | 0.73 | 0.20 | 0 | 0 | 0 | 0 | 0 | 0 | 0 | 0 | 0 | 0 | 0 | 0 | 0 |
| 1.75 | 0.64 | 0.30 | 0 | 0 | 0 | 0 | 0 | 0.03 | 0 | 0 | 0 | 0 | 0 | 0 | 0 |
| 1.85 | 0.74 | 0.30 | 0 | 0 | 0 | 0 | 0 | 1.14 | 0.02 | 0 | 0 | 0 | 0 | 0 | 0 |
| 1.95 | 0.73 | 0.34 | 0 | 0.09 | 0 | 0 | 0 | 6.58 | 0.54 | 0 | 0 | 0 | 0 | 0 | 0 |
| 2.05 | 0.80 | 0.42 | 0.04 | 0.29 | 0.03 | 0 | 0.01 | 7.29 | 3.11 | 0 | 0 | 0 | 0 | 0 | 0 |
| 2.15 | 0.73 | 0.48 | 0.21 | 0.97 | 0.11 | 0 | 0.04 | 3.63 | 5.47 | 0 | 0 | 0 | 0 | 0 | 0 |
| 2.25 | 0.94 | 0.46 | 0.37 | 1.60 | 0.30 | 0.01 | 0.31 | 0.83 | 5.61 | 0 | 0 | 0 | 0 | 0 | 0 |
| 2.35 | 0.97 | 0.49 | 0.64 | 2.44 | 0.60 | 0.04 | 1.05 | 0.23 | 3.94 | 0 | 0 | 0 | 0 | 0 | 0 |
| 2.45 | 0.99 | 0.52 | 1.07 | 2.84 | 0.94 | 0.15 | 1.87 | 0.09 | 2.56 | 0 | 0 | 0 | 0 | 0.05 | 0 |
| 2.55 | 0.85 | 0.59 | 1.32 | 2.91 | 1.54 | 0.29 | 2.40 | 0.05 | 1.51 | 0 | 0 | 0 | 0.03 | 0.14 | 0 |
| 2.65 | 0.86 | 0.62 | 1.83 | 2.05 | 1.70 | 0.56 | 2.59 | 0.09 | 1.01 | 0 | 0.03 | 0 | 0.16 | 0.32 | 0 |
| 2.75 | 1.09 | 0.60 | 1.93 | 1.39 | 1.75 | 0.88 | 2.66 | 0.14 | 0.79 | 0.06 | 0.26 | 0.01 | 0.32 | 0.54 | 0 |
| 2.85 | 0.87 | 0.65 | 2.34 | 0.97 | 1.63 | 1.09 | 2.25 | 0.20 | 0.66 | 0.11 | 0.37 | 0.01 | 0.41 | 0.99 | 0.01 |
| 2.95 | 0.89 | 0.69 | 2.39 | 0.91 | 1.42 | 1.35 | 1.83 | 0.22 | 0.62 | 0.13 | 0.69 | 0.07 | 0.69 | 1.27 | 0.04 |
| 3.05 | 0.86 | 0.76 | 2.27 | 0.68 | 1.27 | 1.46 | 1.64 | 0.39 | 0.58 | 0.24 | 1.47 | 0.20 | 0.64 | 1.79 | 0.22 |
| 3.15 | 0.88 | 0.83 | 2.22 | 0.74 | 1.05 | 1.59 | 1.31 | 0.49 | 0.51 | 0.29 | 1.67 | 0.36 | 0.65 | 2.15 | 0.56 |
| 3.25 | 0.89 | 0.83 | 2.20 | 0.65 | 1.14 | 1.52 | 1.20 | 0.73 | 0.55 | 0.33 | 1.95 | 0.64 | 1.01 | 2.11 | 1.07 |
| 3.35 | 0.79 | 0.86 | 2.00 | 0.77 | 0.95 | 1.45 | 1.04 | 0.70 | 0.61 | 0.61 | 2.00 | 0.86 | 0.65 | 2.23 | 1.47 |
| 3.45 | 0.93 | 0.90 | 1.76 | 0.75 | 0.86 | 1.28 | 0.88 | 0.78 | 0.60 | 0.77 | 1.91 | 1.25 | 0.78 | 2.17 | 1.84 |
| 3.55 | 0.89 | 0.98 | 1.61 | 0.76 | 0.89 | 1.21 | 0.84 | 0.89 | 0.62 | 0.88 | 2.19 | 1.32 | 0.84 | 1.99 | 2.21 |
| 3.65 | 0.99 | 0.91 | 1.39 | 0.72 | 0.91 | 1.05 | 0.80 | 0.91 | 0.64 | 0.89 | 2.07 | 1.62 | 0.86 | 2.10 | 2.27 |
| 3.75 | 0.84 | 0.98 | 1.20 | 0.84 | 0.78 | 0.99 | 0.71 | 0.97 | 0.68 | 1.23 | 1.95 | 1.75 | 0.66 | 1.74 | 2.20 |
| 3.85 | 0.92 | 1.05 | 1.06 | 0.83 | 0.78 | 1.03 | 0.72 | 1.04 | 0.74 | 0.85 | 1.84 | 1.80 | 0.71 | 1.60 | 2.13 |
| 3.95 | 1.02 | 1.02 | 1.17 | 0.81 | 0.83 | 1.18 | 0.71 | 1.02 | 0.76 | 1.11 | 1.65 | 1.74 | 0.60 | 1.31 | 2.07 |
| 4.05 | 0.93 | 1.02 | 0.97 | 0.85 | 0.81 | 1.20 | 0.71 | 0.98 | 0.78 | 1.12 | 1.64 | 1.60 | 0.65 | 1.07 | 1.86 |
| 4.15 | 0.96 | 1.06 | 0.98 | 0.83 | 0.73 | 0.99 | 0.74 | 1.03 | 0.81 | 1.19 | 1.42 | 1.63 | 0.66 | 1.01 | 1.58 |
| 4.25 | 1.00 | 1.07 | 0.80 | 0.90 | 0.75 | 0.89 | 0.71 | 1.08 | 0.87 | 0.98 | 1.21 | 1.46 | 0.84 | 0.87 | 1.33 |
| 4.35 | 0.99 | 1.13 | 0.81 | 0.88 | 0.81 | 0.82 | 0.75 | 1.13 | 0.89 | 1.23 | 1.16 | 1.41 | 0.80 | 0.87 | 1.30 |
| 4.45 | 0.97 | 1.14 | 0.75 | 0.92 | 0.83 | 0.79 | 0.84 | 1.14 | 0.95 | 1.17 | 1.21 | 1.29 | 0.66 | 0.70 | 1.16 |
| 4.55 | 1.09 | 1.08 | 0.78 | 0.86 | 0.83 | 0.85 | 0.82 | 1.17 | 0.96 | 1.02 | 1.10 | 1.26 | 0.92 | 0.59 | 0.96 |
| 4.65 | 1.02 | 1.08 | 0.94 | 1.02 | 0.80 | 0.83 | 0.86 | 1.18 | 1.02 | 1.08 | 0.95 | 1.17 | 0.89 | 0.65 | 0.92 |
| 4.75 | 1.07 | 1.04 | 0.75 | 0.99 | 0.84 | 0.91 | 0.88 | 1.28 | 1.00 | 1.14 | 0.93 | 1.13 | 0.81 | 0.70 | 0.83 |
| 4.85 | 1.07 | 1.00 | 0.86 | 0.98 | 0.92 | 0.89 | 0.90 | 1.20 | 1.08 | 1.07 | 0.85 | 0.99 | 0.69 | 0.70 | 0.76 |
| 4.95 | 1.18 | 0.99 | 0.81 | 0.94 | 0.89 | 0.93 | 1.04 | 1.05 | 1.09 | 1.06 | 0.76 | 0.98 | 0.89 | 0.77 | 0.66 |
| 5.05 | 1.03 | 1.02 | 0.79 | 1.02 | 0.93 | 0.95 | 1.05 | 1.07 | 1.12 | 0.96 | 0.73 | 0.93 | 0.94 | 0.67 | 0.71 |
| 5.15 | 1.08 | 1.03 | 0.91 | 1.00 | 1.01 | 0.99 | 0.99 | 1.11 | 1.16 | 1.10 | 0.70 | 0.86 | 0.86 | 0.70 | 0.74 |
| 5.25 | 1.08 | 1.04 | 0.89 | 1.00 | 0.97 | 1.01 | 1.06 | 1.08 | 1.11 | 0.85 | 0.72 | 0.80 | 0.91 | 0.84 | 0.70 |
| 5.35 | 1.05 | 1.01 | 0.85 | 1.07 | 1.02 | 0.99 | 1.03 | 1.05 | 1.10 | 0.95 | 0.87 | 0.89 | 1.13 | 0.80 | 0.73 |
| 5.45 | 0.96 | 1.05 | 0.99 | 1.05 | 1.01 | 0.98 | 1.13 | 1.04 | 1.10 | 0.93 | 0.78 | 0.81 | 0.96 | 0.88 | 0.67 |
| 5.55 | 0.98 | 1.02 | 0.86 | 1.03 | 1.03 | 1.03 | 1.14 | 1.00 | 1.06 | 0.77 | 0.75 | 0.86 | 1.08 | 0.92 | 0.72 |
| 5.65 | 1.02 | 1.04 | 0.93 | 1.04 | 1.10 | 1.02 | 1.15 | 1.02 | 1.05 | 0.77 | 0.85 | 0.86 | 1.03 | 0.91 | 0.70 |
| 5.75 | 0.98 | 1.03 | 0.99 | 1.07 | 1.09 | 1.04 | 1.08 | 1.01 | 0.99 | 0.85 | 0.80 | 0.89 | 1.09 | 1.01 | 0.72 |
| 5.85 | 0.99 | 0.98 | 0.95 | 1.03 | 1.10 | 1.02 | 1.10 | 1.05 | 1.01 | 0.92 | 0.90 | 0.90 | 1.00 | 1.00 | 0.78 |
| 5.95 | 1.05 | 0.98 | 0.91 | 1.07 | 1.13 | 1.02 | 1.09 | 0.99 | 0.99 | 0.82 | 0.86 | 0.90 | 1.16 | 0.99 | 0.79 |

At 1400 K:

| r (Å) | H–H | H–O | H–K | H–Au | H–Pb | O–O | O–K | O–Au | O–Pb | K–K | K–Au | K–Pb | Au–Au | Au–Pb | Pb–Pb |
| --- | --- | --- | --- | --- | --- | --- | --- | --- | --- | --- | --- | --- | --- | --- | --- |
| 0.85 | 0 | 2.80 | 0 | 0 | 0 | 0 | 0 | 0 | 0 | 0 | 0 | 0 | 0 | 0 | 0 |
| 0.95 | 0 | 27.99 | 0 | 0 | 0 | 0 | 0 | 0 | 0 | 0 | 0 | 0 | 0 | 0 | 0 |
| 1.05 | 0 | 13.54 | 0 | 0 | 0 | 0 | 0 | 0 | 0 | 0 | 0 | 0 | 0 | 0 | 0 |
| 1.15 | 0.04 | 0.59 | 0 | 0 | 0 | 0 | 0 | 0 | 0 | 0 | 0 | 0 | 0 | 0 | 0 |
| 1.25 | 0.14 | 0.11 | 0 | 0 | 0 | 0 | 0 | 0 | 0 | 0 | 0 | 0 | 0 | 0 | 0 |
| 1.35 | 0.62 | 0.13 | 0 | 0 | 0 | 0 | 0 | 0 | 0 | 0 | 0 | 0 | 0 | 0 | 0 |
| 1.45 | 1.33 | 0.12 | 0 | 0 | 0 | 0 | 0 | 0 | 0 | 0 | 0 | 0 | 0 | 0 | 0 |
| 1.55 | 2.33 | 0.17 | 0 | 0 | 0 | 0 | 0 | 0 | 0 | 0 | 0 | 0 | 0 | 0 | 0 |
| 1.65 | 1.62 | 0.27 | 0 | 0 | 0 | 0 | 0 | 0 | 0 | 0 | 0 | 0 | 0 | 0 | 0 |
| 1.75 | 0.74 | 0.30 | 0 | 0.02 | 0 | 0 | 0 | 0.02 | 0 | 0 | 0 | 0 | 0 | 0 | 0 |
| 1.85 | 0.55 | 0.39 | 0 | 0.03 | 0 | 0 | 0 | 1.68 | 0.03 | 0 | 0 | 0 | 0 | 0 | 0 |
| 1.95 | 0.71 | 0.31 | 0.01 | 0.07 | 0 | 0 | 0 | 6.43 | 0.66 | 0 | 0 | 0 | 0 | 0 | 0 |
| 2.05 | 0.88 | 0.38 | 0.08 | 0.43 | 0.03 | 0 | 0.01 | 7.24 | 2.96 | 0 | 0 | 0 | 0 | 0 | 0 |
| 2.15 | 0.97 | 0.51 | 0.33 | 0.69 | 0.12 | 0 | 0.10 | 3.67 | 5.62 | 0 | 0 | 0 | 0 | 0 | 0 |
| 2.25 | 0.83 | 0.42 | 0.60 | 1.35 | 0.34 | 0.01 | 0.45 | 1.09 | 5.36 | 0 | 0 | 0 | 0 | 0 | 0 |
| 2.35 | 1.06 | 0.47 | 0.83 | 2.04 | 0.69 | 0.05 | 1.04 | 0.27 | 3.90 | 0 | 0 | 0 | 0.04 | 0 | 0 |
| 2.45 | 1.09 | 0.51 | 1.22 | 2.59 | 1.02 | 0.12 | 1.92 | 0.11 | 2.56 | 0 | 0 | 0 | 0 | 0.01 | 0 |
| 2.55 | 0.94 | 0.58 | 1.58 | 2.05 | 1.19 | 0.36 | 2.22 | 0.06 | 1.72 | 0 | 0 | 0 | 0.24 | 0.10 | 0 |
| 2.65 | 1.00 | 0.61 | 1.66 | 1.50 | 1.64 | 0.56 | 2.59 | 0.11 | 1.15 | 0 | 0.06 | 0 | 0.29 | 0.19 | 0 |
| 2.75 | 0.94 | 0.62 | 1.88 | 1.21 | 1.55 | 0.85 | 2.34 | 0.13 | 0.80 | 0.03 | 0.20 | 0.01 | 0.87 | 0.59 | 0.01 |
| 2.85 | 0.92 | 0.69 | 2.21 | 0.80 | 1.57 | 1.18 | 2.25 | 0.22 | 0.74 | 0.03 | 0.68 | 0.01 | 1.18 | 0.92 | 0.01 |
| 2.95 | 1.01 | 0.72 | 2.38 | 0.91 | 1.43 | 1.40 | 1.88 | 0.26 | 0.63 | 0.11 | 0.86 | 0.06 | 1.20 | 1.27 | 0.10 |
| 3.05 | 0.98 | 0.75 | 2.27 | 0.63 | 1.22 | 1.45 | 1.50 | 0.40 | 0.63 | 0.22 | 1.45 | 0.18 | 1.59 | 1.70 | 0.18 |
| 3.15 | 0.90 | 0.77 | 2.48 | 0.86 | 1.07 | 1.52 | 1.30 | 0.44 | 0.53 | 0.41 | 1.88 | 0.36 | 1.37 | 2.05 | 0.56 |
| 3.25 | 0.96 | 0.86 | 2.08 | 0.66 | 0.97 | 1.42 | 1.15 | 0.63 | 0.56 | 0.64 | 2.13 | 0.50 | 1.36 | 2.21 | 0.94 |
| 3.35 | 1.03 | 0.83 | 1.99 | 0.74 | 0.93 | 1.46 | 0.94 | 0.69 | 0.57 | 0.61 | 2.08 | 0.87 | 0.95 | 2.28 | 1.53 |
| 3.45 | 0.92 | 0.93 | 1.84 | 0.81 | 0.91 | 1.30 | 0.86 | 0.71 | 0.58 | 0.57 | 2.09 | 1.06 | 1.32 | 2.03 | 2.16 |
| 3.55 | 0.87 | 0.97 | 1.89 | 0.83 | 0.84 | 1.12 | 0.77 | 0.83 | 0.67 | 0.94 | 2.03 | 1.17 | 0.99 | 2.07 | 2.32 |
| 3.65 | 0.94 | 0.94 | 1.57 | 0.73 | 0.85 | 1.02 | 0.81 | 0.81 | 0.68 | 0.99 | 1.91 | 1.38 | 0.84 | 1.98 | 2.47 |
| 3.75 | 0.91 | 1.01 | 1.29 | 0.84 | 0.75 | 0.95 | 0.72 | 0.95 | 0.66 | 1.21 | 1.98 | 1.60 | 0.82 | 1.61 | 2.44 |
| 3.85 | 0.94 | 1.03 | 1.20 | 0.78 | 0.84 | 1.05 | 0.72 | 0.98 | 0.76 | 1.04 | 1.67 | 1.51 | 0.69 | 1.40 | 2.31 |
| 3.95 | 1.06 | 1.04 | 0.97 | 0.72 | 0.78 | 1.16 | 0.77 | 0.98 | 0.84 | 1.30 | 1.61 | 1.51 | 0.67 | 1.36 | 2.22 |
| 4.05 | 0.93 | 1.04 | 1.04 | 0.85 | 0.76 | 1.17 | 0.82 | 1.04 | 0.82 | 1.22 | 1.44 | 1.61 | 0.76 | 1.07 | 2.08 |
| 4.15 | 1.00 | 1.06 | 0.93 | 0.90 | 0.81 | 1.02 | 0.80 | 1.02 | 0.81 | 0.95 | 1.35 | 1.49 | 0.57 | 0.86 | 1.62 |
| 4.25 | 0.95 | 1.08 | 0.91 | 0.88 | 0.75 | 0.97 | 0.79 | 1.03 | 0.83 | 1.22 | 1.34 | 1.28 | 0.58 | 0.85 | 1.62 |
| 4.35 | 1.10 | 1.10 | 1.00 | 0.89 | 0.77 | 0.84 | 0.73 | 1.15 | 0.88 | 1.25 | 1.25 | 1.49 | 0.55 | 0.79 | 1.33 |
| 4.45 | 0.96 | 1.07 | 0.89 | 1.06 | 0.82 | 0.82 | 0.84 | 1.11 | 0.92 | 1.21 | 1.09 | 1.26 | 0.72 | 0.71 | 1.06 |
| 4.55 | 1.05 | 1.02 | 0.86 | 0.88 | 0.78 | 0.89 | 0.82 | 1.13 | 0.95 | 1.01 | 1.08 | 1.23 | 0.73 | 0.65 | 1.02 |
| 4.65 | 1.07 | 1.05 | 0.80 | 0.98 | 0.82 | 0.89 | 0.82 | 1.20 | 1.00 | 1.17 | 0.96 | 1.10 | 0.82 | 0.69 | 0.92 |
| 4.75 | 1.04 | 0.99 | 0.80 | 0.99 | 0.82 | 0.87 | 0.89 | 1.15 | 1.04 | 1.17 | 0.99 | 1.02 | 0.90 | 0.67 | 0.78 |
| 4.85 | 1.14 | 0.96 | 0.88 | 1.04 | 0.85 | 0.92 | 0.92 | 1.18 | 1.07 | 1.02 | 0.87 | 0.98 | 0.64 | 0.64 | 0.78 |
| 4.95 | 1.06 | 1.04 | 0.88 | 0.99 | 0.85 | 0.91 | 0.95 | 1.25 | 1.12 | 1.09 | 0.82 | 0.95 | 0.83 | 0.71 | 0.69 |
| 5.05 | 1.01 | 1.05 | 0.81 | 1.00 | 0.93 | 0.94 | 0.92 | 1.22 | 1.15 | 1.11 | 0.80 | 0.91 | 0.95 | 0.67 | 0.70 |
| 5.15 | 1.02 | 1.02 | 0.81 | 1.08 | 0.93 | 0.99 | 1.04 | 1.11 | 1.14 | 1.09 | 0.84 | 0.87 | 1.12 | 0.73 | 0.77 |
| 5.25 | 1.01 | 1.03 | 0.82 | 1.12 | 0.99 | 0.99 | 1.09 | 1.05 | 1.13 | 0.87 | 0.78 | 0.80 | 0.85 | 0.72 | 0.72 |
| 5.35 | 1.06 | 1.04 | 0.88 | 1.02 | 0.98 | 1.02 | 1.05 | 1.14 | 1.12 | 0.94 | 0.81 | 0.73 | 1.09 | 0.80 | 0.68 |
| 5.45 | 1.04 | 1.07 | 0.92 | 1.13 | 1.00 | 1.00 | 1.09 | 1.04 | 1.07 | 0.98 | 0.80 | 0.77 | 1.13 | 0.90 | 0.74 |
| 5.55 | 1.03 | 1.01 | 0.94 | 1.05 | 1.03 | 1.03 | 1.04 | 0.97 | 1.07 | 0.95 | 0.84 | 0.79 | 1.05 | 0.86 | 0.73 |
| 5.65 | 1.04 | 1.02 | 0.89 | 1.03 | 1.10 | 1.04 | 1.07 | 1.00 | 1.09 | 0.95 | 0.86 | 0.84 | 0.95 | 0.98 | 0.76 |
| 5.75 | 1.05 | 0.99 | 0.91 | 1.15 | 1.03 | 1.05 | 1.09 | 1.02 | 1.04 | 0.91 | 0.87 | 0.82 | 1.13 | 0.93 | 0.73 |
| 5.85 | 1.04 | 1.02 | 1.01 | 1.10 | 1.11 | 1.02 | 1.07 | 0.96 | 1.04 | 0.97 | 0.85 | 0.87 | 1.20 | 1.00 | 0.81 |
| 5.95 | 1.00 | 1.00 | 1.04 | 1.13 | 1.11 | 1.00 | 1.06 | 0.97 | 1.00 | 1.12 | 0.83 | 0.88 | 1.11 | 1.01 | 0.88 |

At 1580 K:

| r (Å) | H–H | H–O | H–K | H–Au | H–Pb | O–O | O–K | O–Au | O–Pb | K–K | K–Au | K–Pb | Au–Au | Au–Pb | Pb–Pb |
| --- | --- | --- | --- | --- | --- | --- | --- | --- | --- | --- | --- | --- | --- | --- | --- |
| 0.75 | 0 | 0.05 | 0 | 0 | 0 | 0 | 0 | 0 | 0 | 0 | 0 | 0 | 0 | 0 | 0 |
| 0.85 | 0 | 4.28 | 0 | 0 | 0 | 0 | 0 | 0 | 0 | 0 | 0 | 0 | 0 | 0 | 0 |
| 0.95 | 0 | 28.56 | 0 | 0 | 0 | 0 | 0 | 0 | 0 | 0 | 0 | 0 | 0 | 0 | 0 |
| 1.05 | 0 | 14.42 | 0 | 0 | 0 | 0 | 0 | 0 | 0 | 0 | 0 | 0 | 0 | 0 | 0 |
| 1.15 | 0 | 1.14 | 0 | 0 | 0 | 0 | 0 | 0 | 0 | 0 | 0 | 0 | 0 | 0 | 0 |
| 1.25 | 0.04 | 0.11 | 0 | 0 | 0 | 0 | 0 | 0 | 0 | 0 | 0 | 0 | 0 | 0 | 0 |
| 1.35 | 0.27 | 0.06 | 0 | 0 | 0 | 0 | 0 | 0 | 0 | 0 | 0 | 0 | 0 | 0 | 0 |
| 1.45 | 0.54 | 0.07 | 0 | 0 | 0 | 0 | 0 | 0 | 0 | 0 | 0 | 0 | 0 | 0 | 0 |
| 1.55 | 0.35 | 0.10 | 0 | 0 | 0 | 0 | 0 | 0 | 0 | 0 | 0 | 0 | 0 | 0 | 0 |
| 1.65 | 0.63 | 0.18 | 0 | 0 | 0 | 0 | 0 | 0 | 0 | 0 | 0 | 0 | 0 | 0 | 0 |
| 1.75 | 0.46 | 0.32 | 0 | 0.02 | 0 | 0 | 0 | 0.04 | 0 | 0 | 0 | 0 | 0 | 0 | 0 |
| 1.85 | 0.58 | 0.22 | 0.02 | 0 | 0.01 | 0 | 0 | 1.79 | 0.05 | 0 | 0 | 0 | 0 | 0 | 0 |
| 1.95 | 0.74 | 0.30 | 0.06 | 0.32 | 0.02 | 0 | 0 | 6.52 | 0.97 | 0 | 0 | 0 | 0 | 0 | 0 |
| 2.05 | 0.86 | 0.38 | 0.17 | 0.41 | 0.06 | 0 | 0.01 | 7.47 | 3.50 | 0 | 0 | 0 | 0 | 0 | 0 |
| 2.15 | 0.58 | 0.42 | 0.32 | 1.12 | 0.23 | 0 | 0.15 | 4.08 | 5.48 | 0 | 0 | 0 | 0 | 0 | 0 |
| 2.25 | 1.03 | 0.53 | 0.43 | 1.77 | 0.51 | 0.02 | 0.61 | 1.47 | 5.46 | 0 | 0 | 0 | 0 | 0 | 0 |
| 2.35 | 1.01 | 0.46 | 0.90 | 2.30 | 0.92 | 0.05 | 1.37 | 0.40 | 3.99 | 0 | 0.02 | 0 | 0 | 0 | 0 |
| 2.45 | 0.95 | 0.57 | 0.99 | 2.43 | 1.30 | 0.17 | 1.89 | 0.23 | 2.57 | 0 | 0.02 | 0 | 0.16 | 0.02 | 0 |
| 2.55 | 1.00 | 0.59 | 1.20 | 2.44 | 1.74 | 0.35 | 2.32 | 0.15 | 1.58 | 0 | 0.02 | 0 | 0.23 | 0.13 | 0 |
| 2.65 | 0.93 | 0.62 | 1.74 | 1.93 | 1.81 | 0.61 | 2.36 | 0.14 | 1.19 | 0.07 | 0.09 | 0 | 0.70 | 0.25 | 0 |
| 2.75 | 0.97 | 0.71 | 1.85 | 1.40 | 1.85 | 0.83 | 2.37 | 0.19 | 0.91 | 0.06 | 0.26 | 0.01 | 0.91 | 0.76 | 0 |
| 2.85 | 0.82 | 0.71 | 1.86 | 1.02 | 1.73 | 1.03 | 2.04 | 0.28 | 0.76 | 0.09 | 0.66 | 0.05 | 1.65 | 1.04 | 0.04 |
| 2.95 | 0.85 | 0.76 | 2.01 | 0.90 | 1.60 | 1.33 | 1.82 | 0.33 | 0.66 | 0.20 | 0.96 | 0.15 | 1.02 | 1.35 | 0.11 |
| 3.05 | 0.83 | 0.76 | 2.40 | 0.64 | 1.45 | 1.32 | 1.47 | 0.47 | 0.63 | 0.29 | 1.62 | 0.25 | 0.97 | 1.77 | 0.30 |
| 3.15 | 0.67 | 0.82 | 1.87 | 0.75 | 1.27 | 1.51 | 1.24 | 0.58 | 0.63 | 0.32 | 1.65 | 0.37 | 1.19 | 2.14 | 0.59 |
| 3.25 | 0.93 | 0.87 | 1.88 | 0.75 | 1.04 | 1.41 | 1.19 | 0.70 | 0.59 | 0.53 | 1.93 | 0.70 | 0.98 | 2.04 | 1.03 |
| 3.35 | 0.89 | 0.96 | 1.89 | 0.63 | 0.92 | 1.36 | 0.97 | 0.71 | 0.57 | 0.77 | 2.36 | 0.84 | 1.11 | 2.19 | 1.50 |
| 3.45 | 0.87 | 0.95 | 1.65 | 0.67 | 0.94 | 1.28 | 0.89 | 0.84 | 0.59 | 0.62 | 1.76 | 1.07 | 0.75 | 2.05 | 1.72 |
| 3.55 | 0.84 | 0.95 | 1.61 | 0.68 | 0.86 | 1.19 | 0.85 | 0.84 | 0.65 | 0.66 | 1.85 | 1.27 | 0.94 | 2.13 | 1.99 |
| 3.65 | 0.96 | 1.02 | 1.41 | 0.73 | 0.77 | 1.12 | 0.81 | 0.91 | 0.66 | 0.81 | 1.87 | 1.56 | 0.90 | 1.90 | 2.14 |
| 3.75 | 0.97 | 1.03 | 1.21 | 0.76 | 0.84 | 1.02 | 0.85 | 0.98 | 0.68 | 0.84 | 1.65 | 1.41 | 0.74 | 1.77 | 1.99 |
| 3.85 | 0.92 | 1.03 | 1.17 | 0.74 | 0.77 | 1.13 | 0.71 | 0.93 | 0.71 | 1.01 | 1.60 | 1.46 | 0.74 | 1.63 | 1.92 |
| 3.95 | 0.88 | 1.03 | 1.19 | 0.80 | 0.78 | 1.29 | 0.80 | 1.01 | 0.67 | 1.18 | 1.53 | 1.66 | 0.58 | 1.41 | 1.94 |
| 4.05 | 0.96 | 1.01 | 0.96 | 0.93 | 0.73 | 1.19 | 0.70 | 0.97 | 0.78 | 1.25 | 1.52 | 1.61 | 0.72 | 1.18 | 1.74 |
| 4.15 | 1.00 | 1.07 | 0.94 | 0.85 | 0.78 | 1.12 | 0.77 | 0.97 | 0.77 | 1.14 | 1.38 | 1.59 | 0.56 | 1.02 | 1.45 |
| 4.25 | 1.06 | 1.07 | 0.98 | 0.92 | 0.79 | 0.94 | 0.79 | 1.02 | 0.82 | 1.03 | 1.22 | 1.50 | 0.64 | 0.83 | 1.54 |
| 4.35 | 1.05 | 1.11 | 0.86 | 0.89 | 0.76 | 0.87 | 0.77 | 0.96 | 0.83 | 1.05 | 1.12 | 1.56 | 0.85 | 0.79 | 1.23 |
| 4.45 | 0.98 | 1.07 | 0.81 | 0.86 | 0.82 | 0.88 | 0.86 | 1.04 | 0.94 | 1.20 | 0.93 | 1.33 | 0.88 | 0.77 | 1.21 |
| 4.55 | 0.99 | 1.06 | 0.89 | 0.88 | 0.79 | 0.87 | 0.80 | 1.17 | 0.93 | 1.09 | 1.05 | 1.25 | 0.98 | 0.74 | 0.95 |
| 4.65 | 1.04 | 1.02 | 0.78 | 0.95 | 0.82 | 0.87 | 0.86 | 1.09 | 0.96 | 1.08 | 0.96 | 1.12 | 0.69 | 0.78 | 0.96 |
| 4.75 | 1.10 | 0.99 | 0.85 | 0.98 | 0.83 | 0.89 | 0.90 | 1.21 | 1.04 | 1.02 | 0.95 | 1.17 | 0.79 | 0.77 | 0.90 |
| 4.85 | 1.15 | 1.00 | 0.82 | 1.03 | 0.90 | 0.88 | 0.94 | 1.16 | 1.08 | 0.79 | 0.85 | 1.11 | 1.02 | 0.72 | 0.86 |
| 4.95 | 1.21 | 1.02 | 0.91 | 1.02 | 0.96 | 0.95 | 1.03 | 1.20 | 1.07 | 0.87 | 0.84 | 1.03 | 0.91 | 0.69 | 0.88 |
| 5.05 | 1.09 | 1.00 | 0.76 | 1.02 | 0.86 | 0.90 | 1.01 | 1.08 | 1.10 | 0.94 | 0.82 | 0.95 | 0.92 | 0.71 | 0.77 |
| 5.15 | 1.09 | 0.96 | 0.97 | 0.99 | 0.93 | 0.94 | 1.01 | 1.10 | 1.12 | 0.95 | 0.83 | 0.92 | 0.94 | 0.77 | 0.84 |
| 5.25 | 0.99 | 1.01 | 0.96 | 1.05 | 0.95 | 0.94 | 1.04 | 1.06 | 1.14 | 1.03 | 0.86 | 0.86 | 1.02 | 0.74 | 0.77 |
| 5.35 | 0.99 | 1.01 | 1.02 | 1.00 | 0.96 | 0.98 | 0.98 | 1.03 | 1.13 | 0.92 | 0.78 | 0.86 | 1.05 | 0.80 | 0.87 |
| 5.45 | 1.00 | 0.99 | 0.91 | 1.11 | 0.92 | 0.99 | 1.14 | 1.04 | 1.12 | 1.05 | 0.80 | 0.83 | 1.09 | 0.85 | 0.81 |
| 5.55 | 1.04 | 1.06 | 1.07 | 1.07 | 1.04 | 1.00 | 1.13 | 1.01 | 1.10 | 0.93 | 0.75 | 0.84 | 1.00 | 0.87 | 0.72 |
| 5.65 | 1.07 | 1.00 | 1.08 | 0.97 | 0.99 | 0.98 | 1.10 | 1.00 | 1.07 | 0.91 | 0.90 | 0.87 | 0.97 | 0.94 | 0.72 |
| 5.75 | 0.99 | 0.97 | 1.03 | 1.02 | 1.06 | 1.03 | 1.08 | 1.02 | 1.09 | 0.92 | 0.87 | 0.84 | 1.01 | 0.87 | 0.83 |
| 5.85 | 1.04 | 1.00 | 1.03 | 1.08 | 1.09 | 1.01 | 1.08 | 0.97 | 1.06 | 0.93 | 0.93 | 0.85 | 1.23 | 0.95 | 0.87 |
| 5.95 | 0.97 | 1.00 | 1.06 | 1.08 | 1.04 | 1.02 | 1.06 | 0.98 | 1.01 | 0.88 | 0.96 | 0.86 | 1.27 | 0.96 | 0.92 |

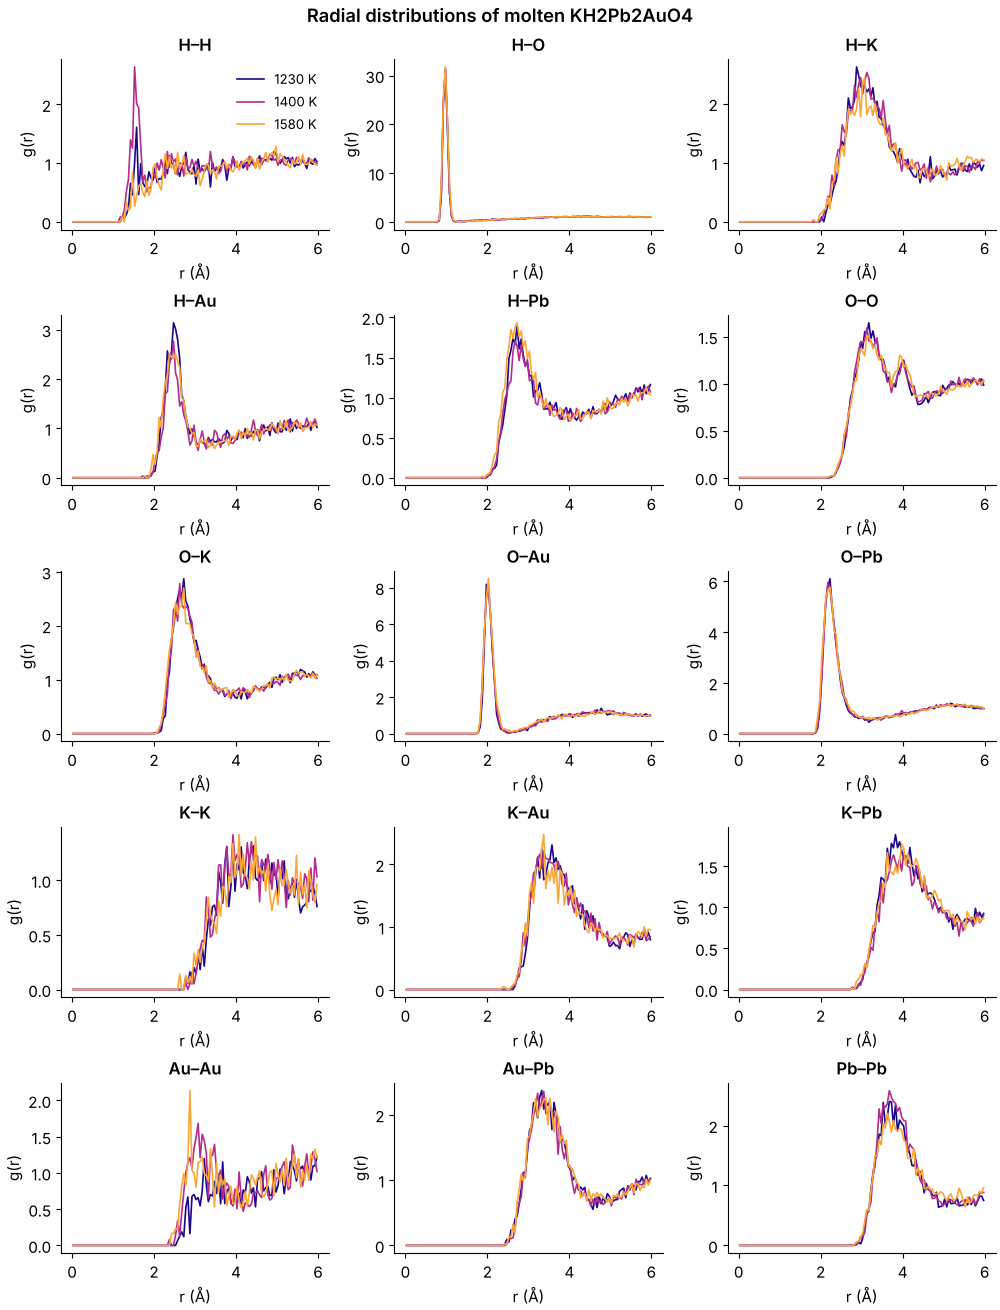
The radial distribution of each pair of elements in molten KH2Pb2AuO4, at 1230, 1400 and 1580 K.

The number of neighbours is the integral of 4πr²ρ g(r) out to the minimum after the first peak, on the finer steps. A peak under 0.8 doesn't count, and a pair is left out unless g(r), smoothed, then falls to under 1 and under 0.6 of the peak within the range gathered.

| T (K) | Pair | Peak (Å) | Height | Minimum (Å) | Of the second round the first | Of the first round the second |
| --- | --- | --- | --- | --- | --- | --- |
| 1400 | H–H | 1.53 | 2.6 | 1.85 | 0.20 | 0.20 |
| 1230 | H–O | 0.98 | 31.3 | 1.40 | 1.00 | 0.50 |
| 1400 | H–O | 0.98 | 31.5 | 1.30 | 1.00 | 0.50 |
| 1580 | H–O | 0.98 | 31.8 | 1.40 | 1.00 | 0.50 |
| 1230 | H–K | 2.88 | 2.6 | 4.45 | 2.13 | 4.26 |
| 1400 | H–K | 3.12 | 2.5 | 4.70 | 2.45 | 4.89 |
| 1580 | H–K | 3.08 | 2.4 | 4.45 | 1.88 | 3.76 |
| 1230 | H–Au | 2.48 | 3.1 | 3.30 | 0.74 | 1.49 |
| 1400 | H–Au | 2.48 | 2.8 | 3.35 | 0.65 | 1.31 |
| 1580 | H–Au | 2.53 | 2.5 | 3.50 | 0.74 | 1.47 |
| 1230 | H–Pb | 2.73 | 1.9 | 4.20 | 2.52 | 2.52 |
| 1400 | H–Pb | 2.68 | 1.7 | 4.05 | 2.15 | 2.15 |
| 1580 | H–Pb | 2.73 | 1.9 | 4.05 | 2.20 | 2.20 |
| 1230 | O–O | 3.18 | 1.6 | 4.45 | 6.29 | 6.29 |
| 1400 | O–O | 3.12 | 1.6 | 4.45 | 6.14 | 6.14 |
| 1580 | O–O | 3.12 | 1.5 | 4.60 | 6.37 | 6.37 |
| 1230 | O–K | 2.73 | 2.9 | 4.05 | 1.36 | 5.44 |
| 1400 | O–K | 2.62 | 2.8 | 3.90 | 1.20 | 4.80 |
| 1580 | O–K | 2.73 | 2.7 | 4.10 | 1.25 | 5.02 |
| 1230 | O–Au | 1.98 | 8.2 | 2.60 | 0.49 | 1.97 |
| 1400 | O–Au | 2.02 | 8.0 | 2.55 | 0.50 | 1.99 |
| 1580 | O–Au | 2.02 | 8.5 | 2.65 | 0.50 | 2.02 |
| 1230 | O–Pb | 2.23 | 6.1 | 3.20 | 1.79 | 3.57 |
| 1400 | O–Pb | 2.18 | 6.0 | 3.20 | 1.78 | 3.56 |
| 1580 | O–Pb | 2.23 | 5.8 | 3.40 | 1.84 | 3.69 |
| 1230 | K–Au | 3.58 | 2.3 | 5.20 | 2.99 | 2.99 |
| 1400 | K–Au | 3.38 | 2.2 | 5.45 | 3.29 | 3.29 |
| 1580 | K–Au | 3.38 | 2.5 | 5.40 | 2.90 | 2.90 |
| 1230 | K–Pb | 3.83 | 1.9 | 5.25 | 5.57 | 2.78 |
| 1400 | K–Pb | 4.03 | 1.7 | 5.40 | 5.49 | 2.75 |
| 1580 | K–Pb | 3.98 | 1.8 | 5.50 | 5.69 | 2.84 |
| 1400 | Au–Au | 3.08 | 1.7 | 4.30 | 1.10 | 1.10 |
| 1580 | Au–Au | 2.88 | 2.1 | 4.20 | 0.89 | 0.89 |
| 1230 | Au–Pb | 3.33 | 2.4 | 4.60 | 4.20 | 2.10 |
| 1400 | Au–Pb | 3.38 | 2.4 | 4.85 | 4.41 | 2.20 |
| 1580 | Au–Pb | 3.43 | 2.3 | 4.95 | 4.49 | 2.25 |
| 1230 | Pb–Pb | 3.68 | 2.4 | 5.00 | 5.15 | 5.15 |
| 1400 | Pb–Pb | 3.68 | 2.6 | 5.00 | 5.32 | 5.32 |
| 1580 | Pb–Pb | 3.62 | 2.2 | 5.60 | 6.08 | 6.08 |

## Diffusion

The mean squared displacement of H, in Å²:

| Time (ps) | 1230 K | 1400 K | 1580 K |
| --- | --- | --- | --- |
| 0.1 | 1.51 | 1.73 | 2.04 |
| 0.2 | 2.45 | 2.93 | 3.45 |
| 0.3 | 3.27 | 3.96 | 4.74 |
| 0.5 | 4.74 | 5.78 | 7.16 |
| 0.7 | 5.95 | 7.36 | 9.50 |
| 1.1 | 7.91 | 10.18 | 13.84 |
| 1.7 | 10.43 | 13.75 | 20.05 |
| 2.5 | 13.64 | 17.72 | 27.98 |
| 3.8 | 18.00 | 23.43 | 40.27 |
| 5.0 | 22.25 | 28.35 | 50.94 |
| 6.2 | 26.21 | 32.37 | 61.20 |
| 7.5 | 31.36 | 38.25 | 71.87 |
| 8.8 | 35.17 | 41.73 | 82.02 |
| 10.0 | 39.60 | 46.12 | 91.14 |

The mean squared displacement of O, in Å²:

| Time (ps) | 1230 K | 1400 K | 1580 K |
| --- | --- | --- | --- |
| 0.1 | 0.54 | 0.62 | 0.76 |
| 0.2 | 0.97 | 1.16 | 1.46 |
| 0.3 | 1.43 | 1.70 | 2.21 |
| 0.5 | 2.23 | 2.70 | 3.70 |
| 0.7 | 2.92 | 3.59 | 5.15 |
| 1.1 | 4.08 | 5.21 | 7.93 |
| 1.7 | 5.58 | 7.26 | 11.93 |
| 2.5 | 7.46 | 9.58 | 17.11 |
| 3.8 | 10.35 | 12.96 | 25.40 |
| 5.0 | 12.95 | 15.80 | 32.78 |
| 6.2 | 15.54 | 18.58 | 39.50 |
| 7.5 | 18.23 | 21.88 | 46.35 |
| 8.8 | 20.77 | 24.22 | 53.30 |
| 10.0 | 22.94 | 26.66 | 59.30 |

The mean squared displacement of K, in Å²:

| Time (ps) | 1230 K | 1400 K | 1580 K |
| --- | --- | --- | --- |
| 0.1 | 0.58 | 0.63 | 0.77 |
| 0.2 | 1.31 | 1.48 | 1.89 |
| 0.3 | 1.80 | 2.10 | 2.80 |
| 0.5 | 2.62 | 3.15 | 4.45 |
| 0.7 | 3.36 | 4.10 | 6.03 |
| 1.1 | 4.66 | 5.84 | 9.19 |
| 1.7 | 6.50 | 8.12 | 13.79 |
| 2.5 | 8.79 | 11.02 | 19.90 |
| 3.8 | 12.12 | 15.88 | 29.24 |
| 5.0 | 15.08 | 19.86 | 38.35 |
| 6.2 | 18.40 | 23.68 | 46.92 |
| 7.5 | 21.74 | 27.86 | 56.51 |
| 8.8 | 24.85 | 31.84 | 64.28 |
| 10.0 | 27.96 | 35.38 | 72.13 |

The mean squared displacement of Au, in Å²:

| Time (ps) | 1230 K | 1400 K | 1580 K |
| --- | --- | --- | --- |
| 0.1 | 0.13 | 0.14 | 0.17 |
| 0.2 | 0.41 | 0.44 | 0.54 |
| 0.3 | 0.69 | 0.75 | 0.96 |
| 0.5 | 1.20 | 1.36 | 1.84 |
| 0.7 | 1.64 | 1.94 | 2.76 |
| 1.1 | 2.35 | 2.96 | 4.63 |
| 1.7 | 3.24 | 4.20 | 7.45 |
| 2.5 | 4.26 | 5.65 | 10.88 |
| 3.8 | 5.90 | 7.93 | 16.43 |
| 5.0 | 7.48 | 9.88 | 21.18 |
| 6.2 | 9.07 | 11.54 | 25.43 |
| 7.5 | 10.87 | 13.59 | 29.94 |
| 8.8 | 12.96 | 15.40 | 33.83 |
| 10.0 | 14.77 | 16.92 | 37.63 |

The mean squared displacement of Pb, in Å²:

| Time (ps) | 1230 K | 1400 K | 1580 K |
| --- | --- | --- | --- |
| 0.1 | 0.13 | 0.14 | 0.16 |
| 0.2 | 0.37 | 0.40 | 0.50 |
| 0.3 | 0.62 | 0.67 | 0.90 |
| 0.5 | 1.10 | 1.18 | 1.73 |
| 0.7 | 1.51 | 1.63 | 2.55 |
| 1.1 | 2.19 | 2.42 | 4.15 |
| 1.7 | 3.04 | 3.44 | 6.44 |
| 2.5 | 4.08 | 4.61 | 9.41 |
| 3.8 | 5.64 | 6.35 | 14.25 |
| 5.0 | 7.10 | 7.97 | 18.68 |
| 6.2 | 8.48 | 9.69 | 23.07 |
| 7.5 | 10.06 | 11.46 | 27.27 |
| 8.8 | 11.72 | 12.79 | 31.90 |
| 10.0 | 12.89 | 14.31 | 35.38 |

D is a sixth of the slope between a tenth and four tenths of the run, with an error from resampling the atoms. The table has it in 10⁻⁵ cm²/s, which is a tenth of an Å²/ps.

| Element | 1230 K | 1400 K | 1580 K |
| --- | --- | --- | --- |
| H | 5.78 ± 0.80 | 6.27 ± 0.67 | 13.99 ± 1.68 |
| O | 3.45 ± 0.31 | 3.80 ± 0.27 | 9.33 ± 0.96 |
| K | 4.27 ± 0.67 | 5.38 ± 0.69 | 11.66 ± 1.22 |
| Au | 2.34 ± 0.32 | 2.50 ± 0.31 | 5.89 ± 0.89 |
| Pb | 1.98 ± 0.19 | 2.16 ± 0.16 | 5.80 ± 0.62 |

## Ionic conductivity

If the ions moved independently with their nominal charges, σ would be Σ N q² D / (V kT), which is 16.02 S/cm when q is in e, D in Å²/ps, V in Å³ and kT in eV. At 1230 K that is 16.02 × (48 × 1² × 0.5777 + 96 × 2² × 0.3455 + 24 × 1² × 0.4268 + 24 × 1² × 0.2337 + 48 × 2² × 0.1980)/(5066 × 0.1060) = 6.39 S/cm. Ions that are bound in a complex move together and carry less. So the second value uses the growth of the squared total dipole, Σ q r, between 1 and 3 ps, in the place of 6 t Σ N q² D. Its error is from five blocks.

| T (K) | Independent (S/cm) | Dipole's growth over 6 t V (e²/Å ps) | Together (S/cm) |
| --- | --- | --- | --- |
| 1230 | 6.39 ± 0.39 | 8.57e-3 ± 1.96e-3 | 1.30 ± 0.30 |
| 1400 | 6.06 ± 0.29 | 7.07e-3 ± 2.36e-3 | 0.94 ± 0.31 |
| 1580 | 12.17 ± 0.83 | 3.12e-2 ± 5.54e-3 | 3.67 ± 0.65 |

## Viscosity

The viscosity is V/kT times the integral of a shear stress's correlation with itself. Five independent shear stresses were followed, each in two halves of the run, and the error is the standard error of those ten. The table has the integral in mPa s against its upper limit.

| Limit (ps) | 1230 K | 1400 K | 1580 K |
| --- | --- | --- | --- |
| 0.2 | 1.01 ± 0.10 | 0.83 ± 0.07 | 0.65 ± 0.04 |
| 0.4 | 1.15 ± 0.17 | 1.02 ± 0.12 | 0.72 ± 0.05 |
| 0.6 | 1.29 ± 0.21 | 1.15 ± 0.16 | 0.74 ± 0.06 |
| 0.8 | 1.37 ± 0.27 | 1.25 ± 0.18 | 0.71 ± 0.08 |
| 1.0 | 1.47 ± 0.30 | 1.34 ± 0.22 | 0.67 ± 0.12 |
| 1.2 | 1.46 ± 0.32 | 1.31 ± 0.23 | 0.66 ± 0.14 |
| 1.4 | 1.51 ± 0.36 | 1.44 ± 0.23 | 0.70 ± 0.15 |
| 1.6 | 1.61 ± 0.41 | 1.51 ± 0.25 | 0.73 ± 0.13 |
| 1.8 | 1.69 ± 0.43 | 1.61 ± 0.27 | 0.79 ± 0.14 |
| 2.0 | 1.65 ± 0.45 | 1.60 ± 0.28 | 0.79 ± 0.15 |
| 2.2 | 1.59 ± 0.47 | 1.60 ± 0.27 | 0.79 ± 0.17 |
| 2.4 | 1.53 ± 0.48 | 1.56 ± 0.28 | 0.72 ± 0.18 |
| 2.6 | 1.53 ± 0.49 | 1.62 ± 0.29 | 0.62 ± 0.21 |
| 2.8 | 1.55 ± 0.51 | 1.67 ± 0.31 | 0.63 ± 0.23 |
| 3.0 | 1.67 ± 0.57 | 1.72 ± 0.33 | 0.62 ± 0.26 |
| 3.2 | 1.69 ± 0.63 | 1.73 ± 0.34 | 0.62 ± 0.27 |
| 3.4 | 1.72 ± 0.64 | 1.73 ± 0.37 | 0.65 ± 0.26 |
| 3.6 | 1.70 ± 0.63 | 1.70 ± 0.39 | 0.65 ± 0.26 |
| 3.8 | 1.70 ± 0.66 | 1.73 ± 0.42 | 0.66 ± 0.27 |
| 4.0 | 1.76 ± 0.65 | 1.74 ± 0.44 | 0.73 ± 0.29 |

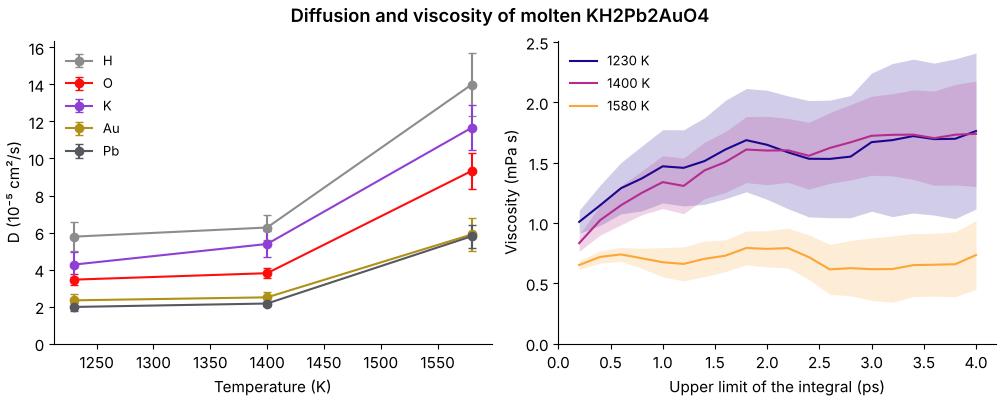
Each element's diffusion coefficient in molten KH2Pb2AuO4 against temperature (left), and the Green–Kubo integral of its shear stress with its standard error (right). Its noise grows with the limit, so a viscosity is read from the first stretch that rises by under 15%, if there is one, and leaves out any later drift.

Noise grows with the limit, so the value taken is the mean over the first stretch, from 0.6, 1, 1.4 or 2 ps to twice that, in which the integral rises by under 15%. Half that stretch's change is added to its error in quadrature. Failing such a stretch the last is used, and gives only a lower limit if the rise is larger than the error. At 1230 K it is 1.40 ± 0.29 mPa s, from 0.6 to 1.2 ps. At 1400 K it is 1.26 ± 0.21 mPa s, from 0.6 to 1.2 ps. At 1580 K it is 0.70 ± 0.11 mPa s, from 0.6 to 1.2 ps.
